# Raman spectrum: MnAg2B12O21, polymorph S1

The nominal charges in MnAg2B12O21 are Mn +2, Ag +2, B +3 and O -2.

## The Raman tensors

A vibration scatters light if it changes the polarisability. The modes are from r²SCAN+rVV10 with a Hubbard U of 8.32 eV on Ag and 6.8 eV on Mn. Each allowed mode was frozen in, by 0.03 Å for the atom that moves most and in both senses, and ε∞ was calculated for both in HSE06, in our DFT code, on a mesh of 4×3×3 k-points. The slope of the polarisability is V/4π times that of ε∞, and was averaged over the symmetry. This took the place of third-order perturbation theory, which was used only without spin.

The log of the vibrations tells of the spins and the U.

Our DFT code returned these values of ε∞, as xx, yy, zz, yz, xz and xy, with the normal coordinate Q in Å √amu:

| cm⁻¹ | Symmetry | Q | At +Q | At −Q |
| --- | --- | --- | --- | --- |
| 44.5 | Ag | 0.4685 | 3.586621 3.586621 2.574770 0.000000 0.000000 -0.000001 | 3.593261 3.593261 2.575706 0.000000 0.000000 -0.000001 |
| 104.0 | Eg | 0.4453 | 3.589693 3.590267 2.575301 -0.000763 0.002816 -0.003477 | 3.590319 3.589682 2.575308 0.000553 -0.002831 0.003535 |
| 104.0 | Eg | 0.4453 | 3.586488 3.593485 2.575305 0.002929 0.000666 0.000275 | 3.593458 3.586527 2.575304 -0.002718 -0.000650 -0.000333 |
| 104.9 | Ag | 0.4486 | 3.574763 3.574763 2.573569 0.000000 0.000000 -0.000001 | 3.607158 3.607158 2.577895 0.000000 0.000000 -0.000001 |
| 160.5 | Eg | 0.3419 | 3.622708 3.560724 2.575669 -0.004855 -0.004222 -0.008017 | 3.560761 3.622682 2.575670 0.005040 0.003971 0.008049 |
| 160.5 | Eg | 0.3902 | 3.583101 3.601561 2.575817 -0.004803 0.005812 -0.035367 | 3.601488 3.583113 2.575809 0.004556 -0.005486 0.035335 |
| 206.6 | Eg | 0.3341 | 3.616830 3.576208 2.576711 -0.002951 -0.010263 0.057916 | 3.576091 3.616995 2.576702 0.002094 0.010063 -0.057338 |
| 206.6 | Eg | 0.3117 | 3.541944 3.649310 2.576505 0.009838 -0.002262 0.018698 | 3.649476 3.541867 2.576514 -0.009101 0.002439 -0.019183 |
| 247.2 | Ag | 0.3957 | 3.557597 3.557597 2.570559 0.000000 0.000000 -0.000001 | 3.624696 3.624696 2.580857 0.000000 0.000000 -0.000001 |
| 293.4 | Ag | 0.4353 | 3.514258 3.514258 2.563328 0.000000 0.000000 0.000000 | 3.679845 3.679845 2.590492 0.000000 0.000000 -0.000001 |
| 298.0 | Eg | 0.3202 | 3.572209 3.611480 2.575818 0.009447 -0.001477 0.018760 | 3.611385 3.572236 2.575813 -0.009031 0.001540 -0.018973 |
| 298.0 | Eg | 0.3664 | 3.570864 3.614120 2.576013 0.001454 0.010539 -0.022204 | 3.614158 3.570749 2.576003 -0.001999 -0.010619 0.022487 |
| 334.9 | Eg | 0.3342 | 3.610294 3.578827 2.576563 -0.005974 0.023715 -0.034452 | 3.581023 3.607952 2.576530 0.004105 -0.022763 0.035045 |
| 334.9 | Eg | 0.3199 | 3.559815 3.628564 2.576455 0.023087 0.004391 -0.014194 | 3.626346 3.561763 2.576411 -0.021374 -0.005257 0.013642 |
| 364.3 | Ag | 0.3825 | 3.431386 3.431386 2.549163 0.000000 0.000000 0.000000 | 3.819991 3.819991 2.618083 0.000000 0.000000 -0.000001 |
| 405.0 | Eg | 0.3213 | 3.584253 3.626976 2.578698 -0.003797 -0.015687 0.073977 | 3.622983 3.587992 2.578683 0.005131 0.014229 -0.070693 |
| 405.0 | Eg | 0.3190 | 3.679239 3.531764 2.578670 -0.015506 0.005148 0.017665 | 3.535245 3.675070 2.578612 0.014194 -0.003707 -0.020836 |
| 515.8 | Ag | 0.5172 | 3.527526 3.527526 2.564818 0.000000 0.000000 0.000000 | 3.664945 3.664945 2.590049 0.000000 0.000000 -0.000001 |
| 558.3 | Ag | 0.4200 | 3.536429 3.536429 2.559486 0.000000 0.000000 0.000000 | 3.653928 3.653928 2.594254 0.000000 0.000000 -0.000001 |
| 579.4 | Ag | 0.3133 | 3.466192 3.466192 2.545452 0.000000 0.000000 0.000000 | 3.742356 3.742356 2.612214 0.000000 0.000000 -0.000001 |
| 600.3 | Eg | 0.3803 | 3.578570 3.610012 2.576830 0.001276 -0.007424 0.015272 | 3.610153 3.578621 2.576840 -0.000882 0.007253 -0.015938 |
| 600.3 | Eg | 0.3881 | 3.578521 3.610499 2.576903 0.007286 0.001191 -0.015660 | 3.610496 3.578610 2.576904 -0.007696 -0.001011 0.016355 |
| 652.0 | Eg | 0.3432 | 3.610687 3.577033 2.576687 -0.008556 -0.001154 0.019634 | 3.573924 3.614064 2.576694 0.009578 0.000804 -0.021717 |
| 652.0 | Eg | 0.3400 | 3.615980 3.571703 2.576661 -0.001471 0.009150 -0.017215 | 3.574858 3.612779 2.576656 0.000469 -0.008809 0.019256 |
| 657.4 | Ag | 0.2810 | 3.647406 3.647406 2.582950 0.000000 0.000000 -0.000001 | 3.542650 3.542650 2.571995 0.000000 0.000000 -0.000001 |
| 663.7 | Eg | 0.2893 | 3.581762 3.607180 2.577197 -0.002641 -0.016969 0.012548 | 3.608964 3.580142 2.577211 0.001693 0.018055 -0.011655 |
| 663.7 | Eg | 0.2524 | 3.582233 3.604547 2.576727 0.015608 -0.002295 -0.012152 | 3.603201 3.583472 2.576716 -0.014888 0.001470 0.011471 |
| 690.4 | Ag | 0.4922 | 3.459901 3.459901 2.564438 0.000000 0.000000 0.000000 | 3.795976 3.795976 2.604140 0.000000 0.000000 -0.000001 |
| 723.0 | Eg | 0.3249 | 3.605278 3.581293 2.576417 0.010877 0.006412 0.008683 | 3.580560 3.605965 2.576410 -0.011764 -0.005654 -0.010351 |
| 723.0 | Eg | 0.3423 | 3.584012 3.603310 2.576545 -0.005870 0.011506 0.013909 | 3.604138 3.583267 2.576558 0.006847 -0.012359 -0.012089 |
| 724.5 | Ag | 0.3769 | 3.540384 3.540384 2.572914 0.000000 0.000000 -0.000001 | 3.663299 3.663299 2.584111 0.000000 0.000000 0.000000 |
| 825.7 | Eg | 0.2991 | 3.630597 3.555766 2.575906 0.003519 0.004197 -0.004172 | 3.555462 3.630964 2.575901 -0.004473 -0.004246 0.001865 |
| 825.7 | Eg | 0.3283 | 3.590791 3.596909 2.576045 0.005205 -0.004369 -0.039857 | 3.597398 3.590479 2.576048 -0.004049 0.004437 0.042664 |
| 853.6 | Eg | 0.2500 | 3.606709 3.579430 2.576296 0.007671 -0.019901 0.028730 | 3.582218 3.604062 2.576320 -0.009140 0.019994 -0.030808 |
| 853.6 | Eg | 0.2855 | 3.626235 3.561713 2.576618 -0.021842 -0.009654 -0.012664 | 3.558480 3.630115 2.576681 0.023786 0.009561 0.015379 |
| 886.3 | Ag | 0.4837 | 3.453749 3.453749 2.539988 0.000000 0.000000 -0.000001 | 3.847272 3.847272 2.644524 0.000000 0.000000 0.000000 |
| 998.5 | Eg | 0.2528 | 3.603154 3.582156 2.576252 -0.020849 0.002702 0.008509 | 3.580503 3.604734 2.576241 0.020887 -0.003961 -0.007386 |
| 998.5 | Eg | 0.2388 | 3.600622 3.584194 2.576157 0.003125 0.020270 -0.011244 | 3.585474 3.599005 2.576109 -0.003166 -0.019137 0.010217 |
| 1092.2 | Ag | 0.2918 | 3.514582 3.514582 2.556884 0.000000 0.000000 -0.000001 | 3.698853 3.698853 2.605964 0.000000 0.000000 -0.000001 |
| 1112.4 | Ag | 0.2984 | 4.026645 4.026645 2.691755 0.000000 0.000000 0.000000 | 3.434849 3.434849 2.533584 0.000000 0.000000 0.000000 |
| 1197.9 | Eg | 0.2055 | 3.574981 3.611792 2.576668 0.017415 -0.001624 -0.017654 | 3.608669 3.577764 2.576639 -0.016396 -0.000084 0.017487 |
| 1197.9 | Eg | 0.2227 | 3.576395 3.611155 2.576872 -0.001432 -0.017330 0.018445 | 3.614924 3.573227 2.576946 0.000241 0.019345 -0.018259 |
| 1328.5 | Ag | 0.2826 | 3.616798 3.616798 2.576753 0.000000 0.000000 -0.000001 | 3.568548 3.568548 2.574636 0.000000 0.000000 0.000000 |
| 1362.8 | Eg | 0.2084 | 3.609648 3.575235 2.576404 -0.008866 -0.009908 0.014740 | 3.573751 3.611773 2.576527 0.008115 0.009011 -0.013156 |
| 1362.8 | Eg | 0.2124 | 3.607792 3.577507 2.576487 -0.009254 0.009121 -0.019241 | 3.579511 3.606050 2.576544 0.010030 -0.008187 0.017612 |
| 1394.4 | Ag | 0.2994 | 3.767981 3.767981 2.619948 0.000000 0.000000 0.000000 | 3.508791 3.508791 2.560577 0.000000 0.000000 -0.000001 |
| 1409.6 | Eg | 0.2192 | 3.626530 3.562737 2.576434 -0.008813 -0.009272 0.022145 | 3.558847 3.630706 2.576473 0.009236 0.007153 -0.020218 |
| 1409.6 | Eg | 0.2130 | 3.617146 3.572153 2.576435 -0.008184 0.009770 -0.033817 | 3.575533 3.612887 2.576333 0.007779 -0.007758 0.031985 |

The mean of a mode's two senses misses the relaxed cell's ε∞ by up to 0.141. That differs from mode to mode, so much of it is probably the change of ε∞ in second order. What the two senses share cancels in their difference. But with the modes weighted by the square of the change that reverses, the shared change is 25% of it. So higher orders may also affect the strong lines' areas, which no error bar covers.

So the Raman tensors, in Å²/√amu, are as follows, with one for each partner of a degenerate mode.

| cm⁻¹ | Symmetry | xx | yy | zz | yz | xz | xy |
| --- | --- | --- | --- | --- | --- | --- | --- |
| 44.5 | Ag | -0.208 | -0.208 | -0.029 | 0.000 | 0.000 | 0.000 |
| 104.0 | Eg | -0.020 | 0.020 | 0.000 | -0.043 | 0.186 | -0.231 |
| 104.0 | Eg | -0.231 | 0.231 | 0.000 | 0.186 | 0.043 | 0.020 |
| 104.9 | Ag | -1.062 | -1.062 | -0.142 | 0.000 | 0.000 | 0.000 |
| 160.5 | Eg | 2.665 | -2.665 | 0.000 | -0.426 | -0.354 | -0.693 |
| 160.5 | Eg | -0.693 | 0.693 | 0.000 | -0.354 | 0.426 | -2.665 |
| 206.6 | Eg | 1.791 | -1.791 | 0.000 | -0.221 | -0.895 | 5.072 |
| 206.6 | Eg | -5.072 | 5.072 | 0.000 | 0.895 | -0.221 | 1.791 |
| 247.2 | Ag | -2.494 | -2.494 | -0.383 | 0.000 | 0.000 | 0.000 |
| 293.4 | Ag | -5.595 | -5.595 | -0.918 | 0.000 | 0.000 | 0.000 |
| 298.0 | Eg | -1.797 | 1.797 | 0.000 | 0.850 | -0.138 | 1.736 |
| 298.0 | Eg | -1.736 | 1.736 | 0.000 | 0.138 | 0.850 | -1.797 |
| 334.9 | Eg | 1.282 | -1.282 | 0.000 | -0.444 | 2.046 | -3.061 |
| 334.9 | Eg | -3.061 | 3.061 | 0.000 | 2.046 | 0.444 | -1.282 |
| 364.3 | Ag | -14.942 | -14.942 | -2.650 | 0.000 | 0.000 | 0.000 |
| 405.0 | Eg | -1.777 | 1.777 | 0.000 | -0.407 | -1.369 | 6.622 |
| 405.0 | Eg | 6.622 | -6.622 | 0.000 | -1.369 | 0.407 | 1.777 |
| 515.8 | Ag | -3.908 | -3.908 | -0.717 | 0.000 | 0.000 | 0.000 |
| 558.3 | Ag | -4.114 | -4.114 | -1.217 | 0.000 | 0.000 | 0.000 |
| 579.4 | Ag | -12.963 | -12.963 | -3.134 | 0.000 | 0.000 | 0.000 |
| 600.3 | Eg | -1.215 | 1.215 | 0.000 | 0.084 | -0.567 | 1.208 |
| 600.3 | Eg | -1.208 | 1.208 | 0.000 | 0.567 | 0.084 | -1.215 |
| 652.0 | Eg | 1.579 | -1.579 | 0.000 | -0.777 | -0.084 | 1.775 |
| 652.0 | Eg | 1.775 | -1.775 | 0.000 | -0.084 | 0.777 | -1.579 |
| 657.4 | Ag | 5.483 | 5.483 | 0.573 | 0.000 | 0.000 | 0.000 |
| 663.7 | Eg | -1.378 | 1.378 | 0.000 | -0.221 | -1.780 | 1.228 |
| 663.7 | Eg | -1.228 | 1.228 | 0.000 | 1.780 | -0.221 | -1.378 |
| 690.4 | Ag | -10.041 | -10.041 | -1.186 | 0.000 | 0.000 | 0.000 |
| 723.0 | Eg | 1.117 | -1.117 | 0.000 | 1.027 | 0.546 | 0.862 |
| 723.0 | Eg | -0.862 | 0.862 | 0.000 | -0.546 | 1.027 | 1.117 |
| 724.5 | Ag | -4.796 | -4.796 | -0.437 | 0.000 | 0.000 | 0.000 |
| 825.7 | Eg | 3.697 | -3.697 | 0.000 | 0.394 | 0.413 | -0.294 |
| 825.7 | Eg | -0.294 | 0.294 | 0.000 | 0.413 | -0.394 | -3.697 |
| 853.6 | Eg | 1.445 | -1.445 | 0.000 | 0.990 | -2.350 | 3.504 |
| 853.6 | Eg | 3.504 | -3.504 | 0.000 | -2.350 | -0.990 | -1.445 |
| 886.3 | Ag | -11.966 | -11.966 | -3.179 | 0.000 | 0.000 | 0.000 |
| 998.5 | Eg | 1.319 | -1.319 | 0.000 | -2.429 | 0.389 | 0.925 |
| 998.5 | Eg | 0.925 | -0.925 | 0.000 | 0.389 | 2.429 | -1.319 |
| 1092.2 | Ag | -9.288 | -9.288 | -2.474 | 0.000 | 0.000 | 0.000 |
| 1112.4 | Ag | 29.169 | 29.169 | 7.796 | 0.000 | 0.000 | 0.000 |
| 1197.9 | Eg | -2.423 | 2.423 | 0.000 | 2.420 | -0.110 | -2.520 |
| 1197.9 | Eg | -2.520 | 2.520 | 0.000 | -0.110 | -2.420 | 2.423 |
| 1328.5 | Ag | 2.511 | 2.511 | 0.110 | 0.000 | 0.000 | 0.000 |
| 1362.8 | Eg | 2.554 | -2.554 | 0.000 | -1.199 | -1.336 | 1.968 |
| 1362.8 | Eg | 1.968 | -1.968 | 0.000 | -1.336 | 1.199 | -2.554 |
| 1394.4 | Ag | 12.731 | 12.731 | 2.916 | 0.000 | 0.000 | 0.000 |
| 1409.6 | Eg | 4.547 | -4.547 | 0.000 | -1.211 | -1.104 | 2.843 |
| 1409.6 | Eg | 2.843 | -2.843 | 0.000 | -1.104 | 1.211 | -4.547 |

## The lines of a powder

A powder sees only a tensor's mean a and its anisotropy γ, summed in squares over any partners. The activity, here for each primitive cell, is 45a² + 7γ², and the depolarisation ratio is 3γ²/(45a² + 4γ²), which is 0.75 unless the mode keeps the whole symmetry. For the strongest line, at 364 cm⁻¹ (Ag), a² = 117.6100 and γ² = 151.0974 Å⁴/amu, so 45a² + 7γ² = 6350.13. A line's area is the activity times (ν₀ − ν)⁴ (n + 1)/ν, where ν₀ is the laser's 18,797 cm⁻¹ and n is the mode's occupation, here 0.211 at 300 K. As the share of the light that is sent straight back, this line's is 3850 × 10⁻⁹ per cm and steradian.

| cm⁻¹ | Symmetry | a² | γ² | Activity (Å⁴/amu) | Depolarisation | Area (strongest = 100) | Kinetic energy and motion |
| --- | --- | --- | --- | --- | --- | --- | --- |
| 44.5 | Ag | 0.0221 | 0.0321 | 1.22 | 0.09 | 0.7 | Ag 88% |
| 104.0 | Eg | 0 | 0.542 | 3.79 | 0.75 | 0.5 | Ag 98% |
| 104.9 | Ag | 0.570 | 0.847 | 31.6 | 0.09 | 3.8 | O 80% |
| 160.5 | Eg | 0 | 47.3 | 331 | 0.75 | 19.0 | O 77%, B 22% |
| 206.6 | Eg | 0 | 179 | 1251 | 0.75 | 47.2 | O 92% |
| 247.2 | Ag | 3.20 | 4.46 | 175 | 0.08 | 5.0 | O 77%, B 22% |
| 293.4 | Ag | 16.3 | 21.9 | 886 | 0.08 | 19.2 | O 76%, B 24% |
| 298.0 | Eg | 0 | 41.9 | 293 | 0.75 | 6.2 | O 83%, B 16% |
| 334.9 | Eg | 0 | 92.4 | 647 | 0.75 | 11.5 | O 84%, B 15% |
| 364.3 | Ag | 118 | 151 | 6350 | 0.08 | 100.0 | O 88% |
| 405.0 | Eg | 0 | 294 | 2060 | 0.75 | 27.9 | O 92% |
| 515.8 | Ag | 8.09 | 10.2 | 435 | 0.08 | 4.2 | O 80%, B 20% |
| 558.3 | Ag | 9.91 | 8.39 | 505 | 0.05 | 4.4 | O 60%, B 40% |
| 579.4 | Ag | 93.8 | 96.6 | 4898 | 0.06 | 40.7 | O 93% |
| 600.3 | Eg | 0 | 19.6 | 137 | 0.75 | 1.1 | O 51%, B 49% |
| 652.0 | Eg | 0 | 37.5 | 263 | 0.75 | 1.9 | O 62%, B 38% |
| 657.4 | Ag | 14.8 | 24.1 | 834 | 0.09 | 5.9 | B 77%, O 23% |
| 663.7 | Eg | 0 | 39.7 | 278 | 0.75 | 1.9 | O 50%, B 50% |
| 690.4 | Ag | 50.3 | 78.4 | 2811 | 0.09 | 18.6 | O 79%, B 21% |
| 723.0 | Eg | 0 | 20.1 | 140 | 0.75 | 0.9 | O 66%, B 34% |
| 724.5 | Ag | 11.2 | 19.0 | 636 | 0.10 | 4.0 | O 55%, B 45%; stretches B–O |
| 825.7 | Eg | 0 | 84.5 | 591 | 0.75 | 3.1 | O 73%, B 27%; stretches B–O |
| 853.6 | Eg | 0 | 125 | 877 | 0.75 | 4.4 | B 51%, O 49%; stretches B–O |
| 886.3 | Ag | 81.7 | 77.2 | 4215 | 0.06 | 20.4 | O 74%, B 26% |
| 998.5 | Eg | 0 | 51.9 | 363 | 0.75 | 1.5 | B 61%, O 39%; stretches B–O |
| 1092.2 | Ag | 49.2 | 46.4 | 2541 | 0.06 | 9.4 | B 73%, O 27%; stretches B–O |
| 1112.4 | Ag | 486 | 457 | 25067 | 0.06 | 90.9 | B 78%, O 22%; stretches B–O |
| 1197.9 | Eg | 0 | 109 | 760 | 0.75 | 2.5 | B 80%, O 20%; stretches B–O |
| 1328.5 | Ag | 2.93 | 5.76 | 172 | 0.11 | 0.5 | B 75%, O 25%; stretches B–O |
| 1362.8 | Eg | 0 | 81.7 | 572 | 0.75 | 1.6 | B 72%, O 28%; stretches B–O |
| 1394.4 | Ag | 89.5 | 96.3 | 4701 | 0.07 | 12.7 | B 69%, O 31%; stretches B–O |
| 1409.6 | Eg | 0 | 189 | 1321 | 0.75 | 3.5 | B 68%, O 32%; stretches B–O |

The Raman tensors are static ones, which hold for a laser well below the crystal's electronic transitions. On its k-mesh, r²SCAN+rVV10+U gives 0.87 eV for both the gap and the smallest direct gap. The HSE06 run for the field gives a gap of 1.20 eV on its own mesh. The laser's 2.33 eV is above every gap calculated here, so the crystal is likely to absorb the light and scatter it resonantly.

These gaps are only a guide to where absorption starts, since semilocal functionals tend to make gaps too small, a k-mesh can miss the band edges, and excitons are left out. The modes' frequencies and symmetries don't depend on the laser, but the strengths are those of scattering far from resonance, and a spectrum measured with this laser may have different ones.

A band gap doesn't give the energies of any transitions within the d shell of Ag and the d shell of Mn, which can lie below it. One near the laser's energy could change the lines' strengths.

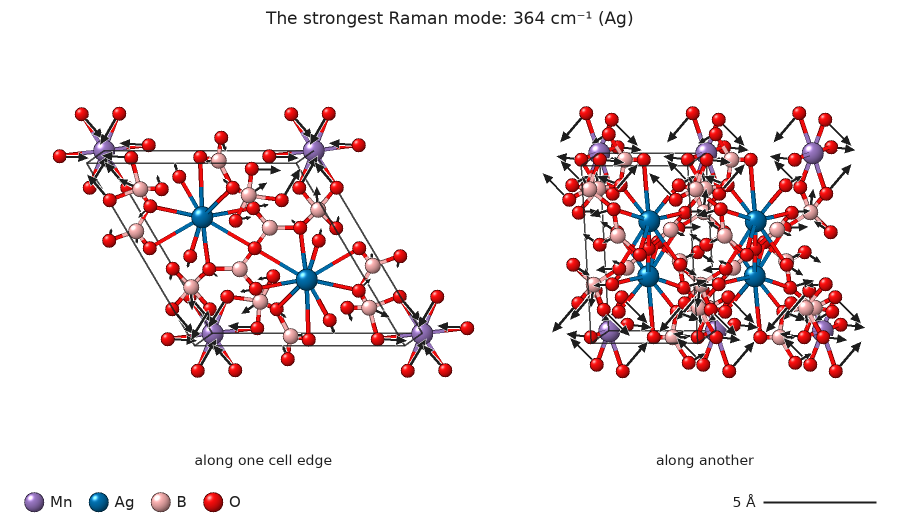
The strongest Raman mode of polymorph S1 of MnAg2B12O21, at 364 cm⁻¹ (Ag). Its kinetic energy and motion: O 88%. The arrows give the atoms' displacements, much enlarged and seen along two edges of the cell. Those under 15% of the largest are left out.

With each line a Lorentzian of 6 cm⁻¹, an assumed width, the spectrum's peaks are as follows, in % of the tallest.

| cm⁻¹ | Height |
| --- | --- |
| 44 | 0.8 |
| 105 | 4.4 |
| 160 | 19.2 |
| 206 | 47.1 |
| 247 | 5.4 |
| 294 | 21.4 |
| 335 | 12.7 |
| 364 | 100.0 |
| 405 | 28.4 |
| 516 | 4.4 |
| 558 | 5.3 |
| 579 | 40.7 |
| 600 | 2.0 |
| 657 | 6.9 |
| 690 | 18.7 |
| 724 | 4.9 |
| 826 | 3.3 |
| 854 | 4.7 |
| 886 | 20.4 |
| 998 | 1.6 |
| 1092 | 11.4 |
| 1112 | 90.7 |
| 1198 | 2.6 |
| 1328 | 0.6 |
| 1363 | 1.7 |
| 1394 | 12.8 |
| 1410 | 4.0 |

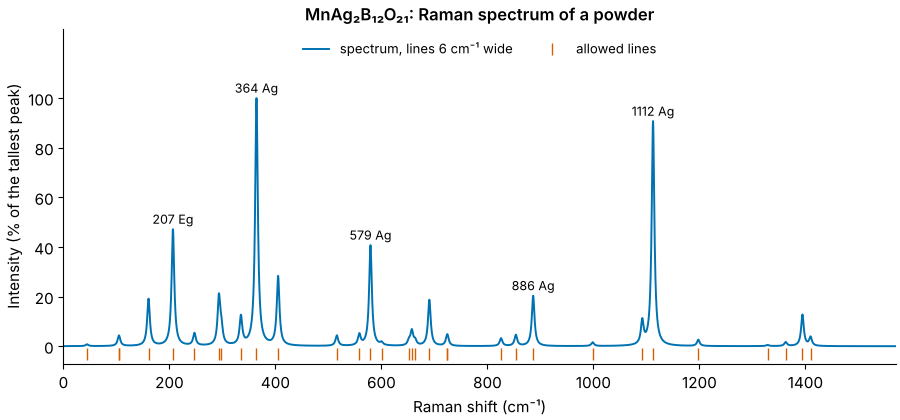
The Stokes Raman spectrum of a powder of polymorph S1 of MnAg2B12O21, for a laser at 532 nm and 300 K, with resonance left out, with an assumed width of 6 cm⁻¹. The ticks mark every real line that symmetry allows.

## Error bars

Strong modes were repeated from a mesh of 6×4×4, which returned:

| cm⁻¹ | Symmetry | Q | At +Q | At −Q |
| --- | --- | --- | --- | --- |
| 1112.4 | Ag | 0.2984 | 4.031535 4.031535 2.692178 0.000000 0.000000 -0.000001 | 3.435293 3.435293 2.533692 0.000000 0.000000 0.000000 |
| 206.6 | Eg | 0.3341 | 3.618156 3.577338 2.576881 -0.002994 -0.010293 0.058035 | 3.577215 3.618315 2.576870 0.002137 0.010090 -0.057451 |

For the mode at 1112 cm⁻¹ (Ag), the tensor above, which is averaged over the symmetry, has a summed square of 1762 Å⁴/amu. Times (8πQ/V)², with V = 369.62 Å³, that is 0.7255 for the change in ε∞. The repeat gives 0.7361, which differs by 2%, rounded up. For the mode at 207 cm⁻¹ (Eg), the tensor above, which is averaged over the symmetry, has a summed square of 59.56 Å⁴/amu. Times (8πQ/V)², with V = 369.62 Å³, that is 0.03074 for the change in ε∞. The repeat gives 0.03091, which differs by 1%, rounded up. The areas are uncertain by about as much.

The error bars are numerical, and rounded up. They leave out the functional's own error, which is usually the larger, and all effects of temperature.

```
Our DFT code, HSE06 with spin, ε∞ of a frozen mode: 36 atoms (P-3 at rest), 4×3×3 k-points, 500 eV, 6.0 min (median of 96 runs) on one NVIDIA H100 GPU
Our DFT code, HSE06 with spin, ε∞ of a frozen mode, from a finer mesh: 36 atoms (P-3 at rest), 6×4×4 k-points, 500 eV, 10.2 min (median of 4 runs) on one NVIDIA H100 GPU
```

## Limits

The polarisability is the static one. Widths are assumed, and overtones and longitudinal lines are left out.

Further known sources of error: the size of the finite steps or strains.
